# The orderings of Fe3Si4Se12F on framework F1

The nominal charges in Fe3Si4Se12F are Fe +3, Si +4, Se -2 and F -1. This lists ways in which its elements can be arranged on one framework, each relaxed, atoms and cell together. These energies come from a learned interatomic potential, not from DFT, and are for static structures at zero pressure.

Framework F1 was taken from state S6. In its cell of 40 atoms, F and Se share sites and Si and Fe share sites, which gives 975975 arrangements. With the shared sites taken as alike it has space group Pm, and 4 symmetry operations map the cell on itself. 1741 distinct ones were relaxed. A lattice cluster expansion proposed most of them, by importance sampling, but every energy is the potential's own. In 1211 the atoms left the framework as they relaxed.

The mean cell, in Å and degrees: a 7.038, b 7.052, c 22.830, α 84.3, β 89.4, γ 119.4
Every site is shared.
The shared sites:
1 0.852 0.869 0.018
2 0.229 0.155 0.415
3 0.630 0.428 0.777
4 0.871 0.927 0.383
5 0.660 0.494 0.031
6 0.853 0.845 0.635
7 0.664 0.012 0.247
8 0.815 0.800 0.921
9 0.607 0.913 0.505
10 0.450 0.586 0.721
11 0.548 0.253 0.248
12 0.438 0.541 0.629
13 0.523 0.733 0.328
14 0.634 0.942 0.866
15 0.462 0.098 0.557
16 0.357 0.375 0.088
17 0.739 0.679 0.470
18 0.635 0.949 0.708
19 0.616 0.406 0.939
20 0.651 0.868 0.165
21 0.355 0.876 0.019
22 0.721 0.164 0.413
23 0.132 0.429 0.779
24 0.374 0.905 0.382
25 0.165 0.512 0.032
26 0.310 0.834 0.644
27 0.163 0.024 0.245
28 0.318 0.809 0.921
29 0.137 0.945 0.504
30 0.957 0.588 0.734
31 0.050 0.252 0.261
32 0.923 0.545 0.630
33 0.034 0.755 0.324
34 0.128 0.933 0.863
35 0.967 0.107 0.556
36 0.853 0.378 0.086
37 0.228 0.663 0.472
38 0.129 0.971 0.702
39 0.125 0.415 0.942
40 0.075 0.861 0.166

Each line gives the elements on the shared sites in that order, the space group before relaxing if it isn't P1, the number of arrangements that symmetry makes the same as this one, the relaxed volume in Å³/atom, and the energy in meV per atom above the lowest state of Fe3Si4Se12F that the search found. These are the 100 lowest of the 1741, in no order.

Se Se Se Fe Si Fe Si Si Fe Si Se Se Se Se Se Se Se Se Se Se Se F Se Fe Si Fe Si Si Fe Si Se Se Se Se Se Se Se F Se Se, Cm, ×2, 24.17, +36.7, left the framework
Se Se Se Si Si Fe Si Si Fe Fe Se Se Se Se Se Se Se Se Se Se Se Se F Fe Si Fe Si Si Fe Si Se Se Se Se Se Se Se F Se Se, ×4, 24.43, +49.7
F Se Se Fe Fe Fe Si Si Fe Si Se Se Se Se Se Se Se Se Se Se Se Se Se Fe Si Fe Si Si Si Si Se Se Se Se Se Se Se Se Se F, ×4, 23.60, +39.4
Se Se Se Fe Si Fe Si Si Fe Si Se Se Se Se Se Se Se Se Se Se Se Se Se Fe Si Fe Si Si Fe Si Se F Se Se Se Se Se Se Se F, Cm, ×2, 23.69, +25.5, left the framework
Se Se Se Fe Si Fe Si Si Fe Fe Se Se Se Se Se Se Se Se Se F Se Se Se Si Si Fe Si Si Fe Si Se Se Se Se Se Se Se Se Se F, ×4, 23.37, +27.1
F Se Se Fe Si Fe Si Si Fe Si F Se Se Se Se Se Se Se Se Se Se Se Se Si Si Fe Si Si Fe Fe Se Se Se Se Se Se Se Se Se Se, ×4, 23.60, +39.5, left the framework
Se Se Se Fe Si Fe Si Fe Fe Si Se Se Se Se Se Se Se Se Se F Se Se Se Fe Si Si Si Si Fe Si Se Se Se Se Se Se Se Se Se F, Cm, ×2, 23.48, +41.5
F Se Se Fe Si Si Si Si Fe Fe Se Se Se Se Se Se Se Se Se Se Se Se Se Fe Si Fe Si Si Fe Si Se Se Se Se Se Se Se F Se Se, ×4, 24.52, +41.9, left the framework
Se Se Se Fe Si Fe Si Si Si Si Se Se Se Se Se Se Se Se Se F Se Se Se Fe Si Fe Si Si Fe Fe Se Se Se Se Se Se Se Se Se F, Cm, ×2, 23.30, +19.6
F Se Se Fe Si Fe Si Si Si Fe F Se Se Se Se Se Se Se Se Se Se Se Se Fe Si Fe Si Si Fe Si Se Se Se Se Se Se Se Se Se Se, ×4, 23.35, +38.5, left the framework
Se Se Se Fe Si Fe Si Si Fe Si Se Se Se Se Se Se Se Se Se Se Se Se Se Fe Fe Fe Si Si Si Si F Se Se Se Se Se Se F Se Se, ×4, 23.80, +44.4, left the framework
Se Se Se Si Si Si Si Si Fe Fe Se Se Se Se Se Se Se Se Se F Se Se Se Fe Si Fe Si Si Fe Fe Se Se Se Se Se Se Se Se Se F, Cm, ×2, 23.09, +39.2
Se Se Se Fe Si Fe Si Si Fe Si Se Se Se Se Se Se Se Se Se F Se Se Se Fe Fe Fe Si Si Si Si Se Se Se Se Se Se Se Se Se F, ×4, 23.63, +33.6
Se Se Se Fe Si Fe Si Si Si Si Se Se Se Se Se Se Se F Se Se Se Se Se Fe Si Fe Si Si Fe Fe Se Se Se Se Se Se Se Se Se F, Cm, ×2, 23.67, +46.6
Se Se Se Fe Si Fe Si Si Fe Si Se Se F Se Se Se Se F Se Se Se Se Se Si Si Fe Si Si Fe Fe Se Se Se Se Se Se Se Se Se Se, ×4, 24.89, +49.3
Se Se Se Fe Si Fe Si Si Fe Si Se Se Se Se Se Se Se Se Se Se Se Se Se Fe Si Fe Si Si Si Fe F Se Se Se F Se Se Se Se Se, ×4, 24.00, +50.6, left the framework
F Se Se Fe Si Fe Si Si Fe Fe F Se Se Se Se Se Se Se Se Se Se Se Se Fe Si Si Si Si Si Fe Se Se Se Se Se Se Se Se Se Se, ×4, 23.28, +50.7, left the framework
Se Se Se Fe Si Si Si Si Si Si Se Se Se Se Se Se Se Se Se F Se Se Se Fe Si Fe Si Fe Fe Fe Se Se Se Se Se Se Se Se Se F, ×4, 23.29, +48.5
Se Se Se Fe Si Fe Si Si Fe Si Se Se Se Se Se Se Se Se Se Se Se Se Se Fe Si Fe Si Si Fe Si Se Se Se Se F Se Se F Se Se, ×4, 23.93, +35.9, left the framework
Se Se Se Fe Si Si Si Si Si Fe Se Se Se Se Se Se Se Se Se F Se Se Se Fe Si Si Si Fe Fe Fe Se Se Se Se Se Se Se Se Se F, ×4, 23.12, +46.1, left the framework
Se Se Se Fe Si Fe Si Si Si Si Se Se Se Se Se Se Se Se Se F Se Se Se Fe Fe Si Si Si Fe Fe Se Se Se Se Se Se Se Se Se F, ×4, 23.36, +49.8
Se Se F Fe Si Fe Si Si Si Fe Se Se Se Se Se Se Se Se Se Se Se Se Se Fe Si Fe Si Si Fe Si Se Se Se Se Se Se Se F Se Se, ×4, 24.88, +45.0
Se Se Se Fe Si Si Si Si Fe Fe Se Se Se Se Se Se Se Se Se F Se Se Se Fe Si Fe Si Si Si Fe Se Se Se Se Se Se Se Se Se F, ×4, 23.14, +33.4
Se Se Se Fe Si Fe Si Si Si Fe Se Se Se Se Se Se Se Se Se F Se Se Se Fe Si Si Si Fe Fe Si Se Se Se Se Se Se Se Se Se F, ×4, 23.25, +46.9
Se Se Se Fe Si Fe Si Si Fe Si Se Se F Se Se Se Se Se Se Se Se Se Se Fe Si Fe Si Si Fe Si Se Se Se Se Se Se Se Se Se F, Cm, ×2, 23.70, +36.9
Se Se Se Fe Si Fe Si Si Fe Fe Se Se Se Se Se Se Se Se Se Se Se Se Se Fe Si Fe Si Si Si Si Se Se Se Se F Se Se F Se Se, ×4, 25.00, +48.3, left the framework
Se Se Se Fe Si Fe Si Si Fe Si Se Se Se Se Se Se Se Se Se F Se Se Se Fe Si Fe Si Si Fe Si Se Se Se Se Se Se Se Se Se F, Pm, ×1, 23.45, +6.1
F Se Se Fe Si Fe Si Si Fe Si Se Se F Se Se Se Se Se Se Se Se Se Se Si Si Fe Si Si Fe Fe Se Se Se Se Se Se Se Se Se Se, ×4, 24.39, +50.9, left the framework
Se Se Se Fe Si Fe Si Fe Fe Si F Se Se Se Se Se Se Se Se Se Se Se Se Fe Si Fe Si Si Si Si Se Se F Se Se Se Se Se Se Se, ×4, 24.12, +38.1, left the framework
Se Se Se Fe Si Fe Si Si Fe Fe Se Se Se Se Se Se Se Se Se Se Se Se F Fe Si Si Si Si Fe Si Se Se Se Se Se Se Se F Se Se, ×4, 24.72, +40.0
Se Se Se Fe Si Fe Si Fe Fe Si Se Se Se Se Se Se Se Se Se F Se Se Se Si Si Fe Si Si Fe Si Se Se Se Se Se Se Se Se Se F, Cm, ×2, 23.73, +40.8
Se Se F Fe Si Si Si Si Fe Fe Se Se Se Se Se Se Se Se Se Se Se Se Se Fe Si Fe Si Si Fe Si Se F Se Se Se Se Se Se Se Se, ×4, 24.78, +45.9
Se Se Se Fe Si Si Si Si Fe Si Se Se Se Se Se Se Se Se Se F Se Se Se Fe Si Fe Si Si Fe Fe Se Se Se Se Se Se Se Se Se F, ×4, 23.27, +21.4
Se Se Se Si Si Si Si Fe Fe Fe Se Se Se Se Se Se Se Se Se F Se Se Se Fe Si Si Si Si Fe Fe Se Se Se Se Se Se Se Se Se F, Cm, ×2, 22.86, +40.4, left the framework
Se Se Se Fe Si Si Si Si Fe Fe Se Se Se Se Se Se Se Se Se F Se Se Se Fe Si Si Si Si Fe Fe Se Se Se Se Se Se Se Se Se F, Pm, ×1, 23.01, +43.2
Se Se Se Fe Si Fe Si Si Fe Si Se Se Se Se Se Se Se F Se Se Se Se Se Fe Si Fe Si Si Fe Si Se Se F Se Se Se Se Se Se Se, Cm, ×2, 24.29, +22.9, left the framework
Se Se Se Fe Si Fe Fe Si Fe Si Se Se Se Se Se Se Se Se Se F Se Se Se Fe Si Fe Si Si Si Si Se Se Se Se Se Se Se Se Se F, Cm, ×2, 23.14, +42.8
Se Se Se Fe Si Fe Si Si Fe Si Se Se Se Se Se Se Se F Se Se Se Se Se Fe Si Fe Fe Si Si Si Se Se Se Se F Se Se Se Se Se, ×4, 24.55, +46.7, left the framework
Se Se Se Fe Si Si Si Fe Fe Fe Se Se Se Se Se Se Se Se Se F Se Se Se Si Si Si Si Si Fe Fe Se Se Se Se Se Se Se Se Se F, Cm, ×2, 22.85, +40.3, left the framework
Se Se Se Fe Si Si Si Fe Si Fe F Se Se Se Se Se Se Se F Se Se Se Se Fe Si Si Si Si Fe Fe Se Se Se Se Se Se Se Se Se Se, ×4, 23.27, +48.6, left the framework
Se Se Se Fe Si Fe Si Si Si Si Se Se F Se Se Se Se F Se Se Se Se Se Fe Si Fe Fe Si Fe Si Se Se Se Se Se Se Se Se Se Se, Cm, ×2, 24.27, +35.4, left the framework
F F Se Si Si Fe Fe Si Fe Si Se Se Se Se Se Se Se Se Se Se Se Se Se Fe Si Fe Fe Si Si Si Se Se Se Se Se Se Se Se Se Se, ×4, 25.27, +48.3, left the framework
Se Se Se Si Si Si Si Fe Fe Fe Se Se Se Se Se Se Se Se Se Se F Se Se Si Si Fe Si Si Fe Fe Se Se Se F Se Se Se Se Se Se, ×4, 24.28, +50.0, left the framework
Se Se Se Fe Si Fe Si Si Si Si Se Se Se Se Se Se Se F Se Se Se Se Se Fe Fe Fe Si Si Fe Si Se Se Se Se Se F Se Se Se Se, ×4, 24.15, +46.7
Se Se Se Fe Fe Fe Si Si Fe Si Se Se Se Se Se Se Se Se Se F Se Se Se Si Si Fe Si Si Fe Si Se Se Se Se Se Se Se Se Se F, Cm, ×2, 23.80, +42.1
Se Se Se Fe Fe Fe Si Si Si Si Se Se F Se Se Se Se Se Se F Se Se Se Fe Si Fe Si Si Fe Si Se Se Se Se Se Se Se Se Se Se, ×4, 23.92, +48.8
Se Se Se Fe Si Fe Si Si Si Fe Se Se Se Se Se Se Se Se Se F Se Se Se Fe Si Fe Si Si Si Fe Se Se Se Se Se Se Se Se Se F, Pm, ×1, 23.16, +38.5
Se Se Se Fe Si Fe Si Si Si Fe Se Se Se Se Se Se Se Se Se Se F F Se Fe Si Fe Si Si Fe Si Se Se Se Se Se Se Se Se Se Se, ×4, 24.18, +47.9, left the framework
Se Se Se Fe Si Fe Si Si Fe Si Se Se Se Se Se Se Se F Se Se F Se Se Fe Si Fe Si Si Fe Si Se Se Se Se Se Se Se Se Se Se, ×4, 23.91, +48.2, left the framework
Se Se Se Fe Si Fe Si Si Fe Si Se Se Se Se Se Se Se Se Se F Se Se Se Fe Fe Si Si Si Fe Si Se Se Se Se Se Se Se Se Se F, Cm, ×2, 23.55, +44.1
Se Se Se Fe Si Fe Si Si Si Si Se F Se Se Se Se Se Se Se Se Se Se Se Fe Fe Fe Si Si Fe Si Se Se Se Se Se Se Se Se Se F, ×4, 24.29, +45.8
Se Se Se Si Fe Fe Si Si Fe Si Se Se Se Se Se Se Se Se Se F Se Se Se Fe Si Fe Si Si Fe Si Se Se Se Se Se Se Se Se Se F, Cm, ×2, 23.79, +42.0
Se Se Se Fe Si Fe Si Si Fe Si Se Se Se Se Se Se Se Se Se Se Se Se Se Fe Si Fe Si Si Fe Si Se Se Se Se Se F Se Se Se F, Cm, ×2, 23.80, +48.5, left the framework
Se Se Se Si Si Fe Si Si Fe Fe Se Se Se Se Se Se Se Se Se F Se Se Se Fe Si Si Si Si Fe Fe Se Se Se Se Se Se Se Se Se F, Cm, ×2, 23.16, +40.2
Se Se Se Fe Si Si Si Si Fe Fe Se Se Se Se Se Se Se Se Se F Se Se Se Fe Fe Fe Si Si Si Si Se Se Se Se Se Se Se Se Se F, ×4, 23.37, +49.9
Se Se Se Fe Si Fe Fe Si Fe Si Se Se Se Se Se Se Se Se Se Se Se Se Se Si Si Fe Si Si Fe Si Se Se F Se Se Se Se Se Se F, ×4, 24.64, +46.6, left the framework
Se Se Se Fe Si Fe Si Si Fe Si Se Se Se Se Se Se Se Se Se F Se Se Se Fe Si Fe Si Fe Si Si Se Se Se Se Se Se Se Se Se F, ×4, 23.57, +32.3
Se Se Se Fe Si Si Si Fe Fe Si Se Se Se Se Se Se Se Se Se F Se Se Se Fe Si Fe Si Si Fe Si Se Se Se Se Se Se Se Se Se F, Cm, ×2, 23.48, +41.3
Se Se Se Si Fe Fe Si Si Fe Si Se Se Se Se Se Se Se Se Se F Se Se Se Si Si Fe Si Fe Fe Si Se Se Se Se Se Se Se Se Se F, Cm, ×2, 24.53, +46.3
Se Se Se Si Si Si Si Fe Si Fe Se Se Se Se Se Se Se Se F Se Se Se Se Si Si Fe Si Fe Fe Fe Se Se Se Se Se Se Se Se F Se, ×4, 24.16, +49.1, left the framework
Se Se Se Fe Si Fe Si Si Fe Si Se Se Se Se Se Se Se Se Se F Se Se Se Fe Fe Si Si Si Si Fe Se Se Se Se Se Se Se Se Se F, ×4, 23.33, +48.4
Se Se Se Si Si Si Si Si Fe Fe Se Se Se Se Se Se Se Se Se Se Se Se Se Fe Si Fe Si Si Fe Fe F Se Se Se F Se Se Se Se Se, Cm, ×2, 23.26, +49.3, left the framework
Se Se Se Fe Si Fe Si Si Si Fe Se Se Se Se Se Se Se Se Se F Se Se Se Fe Si Fe Si Si Fe Si Se Se Se Se Se Se Se Se Se F, Cm, ×2, 23.29, +18.5
Se Se Se Fe Si Fe Si Si Si Si Se Se Se Se Se Se Se F F Se Se Se Se Fe Si Fe Si Fe Fe Si Se Se Se Se Se Se Se Se Se Se, ×4, 24.10, +49.3, left the framework
Se Se Se Fe Si Fe Si Si Fe Si Se Se Se Se Se Se Se Se F Se Se Se Se Fe Si Fe Si Si Fe Si Se Se Se Se Se Se Se F Se Se, ×4, 24.05, +49.6, left the framework
Se Se Se Fe Si Fe Si Si Fe Si Se F Se Se Se Se Se Se Se Se Se Se Se Fe Si Fe Si Si Fe Si Se Se Se Se Se Se Se Se Se F, Cm, ×2, 23.71, +25.2, left the framework
Se Se Se Fe Si Si Si Fe Fe Fe F Se Se Se Se Se Se Se Se Se Se Se Se Si Si Fe Si Si Fe Si F Se Se Se Se Se Se Se Se Se, ×4, 24.08, +44.2, left the framework
Se Se Se Fe Si Fe Si Si Fe Si F Se Se Se Se Se Se Se Se F Se Se Se Fe Si Fe Si Si Fe Si Se Se Se Se Se Se Se Se Se Se, ×4, 24.12, +44.2
Se Se Se Fe Si Fe Si Si Fe Si F Se Se Se Se Se Se Se Se Se Se Se Se Fe Si Fe Si Fe Si Si Se Se F Se Se Se Se Se Se Se, ×4, 24.09, +37.9, left the framework
Se Se Se Fe Si Si Si Si Si Fe F Se Se Se Se Se Se Se Se Se Se Se Se Fe Si Fe Si Si Fe Fe Se Se F Se Se Se Se Se Se Se, ×4, 23.53, +40.1, left the framework
Se Se Se Fe Si Fe Si Si Fe Si Se Se Se Se Se Se Se F Se F Se Se Se Fe Si Fe Si Si Fe Si Se Se Se Se Se Se Se Se Se Se, Cm, ×2, 23.46, +20.8, left the framework
Se Se Se Fe Si Fe Si Si Fe Si Se Se Se Se Se Se Se Se Se F Se Se Se Si Si Fe Si Fe Fe Si Se Se Se Se Se Se Se Se Se F, Cm, ×2, 23.72, +40.8
F Se Se Fe Si Fe Si Si Si Si Se Se Se Se Se Se Se F Se Se Se Se Se Fe Si Fe Si Si Fe Fe Se Se Se Se Se Se Se Se Se Se, ×4, 23.90, +39.7, left the framework
Se Se Se Fe Si Fe Si Si Si Si Se Se Se Se Se Se Se Se Se Se F Se Se Fe Si Fe Si Si Fe Fe F Se Se Se Se Se Se Se Se Se, ×4, 23.45, +42.9, left the framework
Se F Se Fe Si Fe Si Fe Fe Si Se Se Se Se Se Se Se Se Se Se Se Se Se Fe Si Fe Si Si Si Si F Se Se Se Se Se Se Se Se Se, ×4, 23.87, +50.2, left the framework
F Se Se Fe Si Fe Fe Si Si Si Se Se Se Se Se Se Se Se Se Se Se Se Se Fe Si Fe Si Si Fe Si Se Se Se Se Se Se Se Se Se F, ×4, 23.78, +33.3, left the framework
Se Se Se Fe Si Fe Si Si Fe Si F Se Se Se Se Se Se Se Se Se Se Se Se Si Si Fe Si Si Fe Fe Se Se Se Se Se Se Se Se Se F, ×4, 24.16, +45.7, left the framework
Se Se Se Fe Si Fe Si Si Si Si F Se F Se Se Se Se Se Se Se Se Se Se Fe Si Fe Si Si Fe Fe Se Se Se Se Se Se Se Se Se Se, ×4, 23.79, +24.5, left the framework
Se Se Se Fe Si Fe Si Si Fe Si Se Se Se Se Se Se Se Se Se Se Se Se Se Fe Si Fe Si Fe Si Si F F Se Se Se Se Se Se Se Se, ×4, 24.18, +48.9, left the framework
Se Se Se Fe Si Si Si Fe Si Si Se Se Se Se Se Se Se Se Se F Se Se Se Fe Si Fe Si Si Fe Fe Se Se Se Se Se Se Se Se Se F, ×4, 23.26, +48.3
Se Se Se Fe Si Fe Si Si Si Si F Se Se Se Se Se Se F Se Se Se Se Se Fe Si Fe Si Si Fe Fe Se Se Se Se Se Se Se Se Se Se, ×4, 23.70, +37.5, left the framework
Se Se Se Fe Si Fe Si Si Fe Si Se Se Se Se Se Se Se F Se Se Se Se Se Fe Si Si Si Si Fe Fe Se Se Se Se Se Se Se Se Se F, ×4, 24.16, +47.2
Se Se Se Fe Fe Fe Si Si Si Si F Se Se Se Se Se Se Se Se Se Se Se Se Fe Si Fe Si Si Fe Si Se Se F Se Se Se Se Se Se Se, ×4, 24.08, +41.5, left the framework
F Se Se Fe Si Fe Si Si Si Fe Se Se Se Se Se Se Se Se Se Se Se Se Se Fe Si Fe Si Si Fe Si Se Se Se Se Se Se Se Se Se F, ×4, 23.47, +47.0, left the framework
Se Se F Fe Si Fe Si Si Si Si Se Se Se Se Se Se Se F Se Se Se Se Se Fe Si Fe Si Si Fe Fe Se Se Se Se Se Se Se Se Se Se, ×4, 24.23, +40.6
Se Se Se Fe Si Fe Si Fe Si Fe Se Se Se Se Se Se Se Se Se F Se Se Se Fe Si Si Si Si Fe Si Se Se Se Se Se Se Se Se Se F, ×4, 23.27, +47.1
Se Se Se Fe Si Fe Si Si Fe Si Se Se F Se Se Se Se F Se Se Se Se Se Fe Si Fe Si Si Fe Si Se Se Se Se Se Se Se Se Se Se, Cm, ×2, 24.35, +21.8, left the framework
Se Se Se Fe Si Fe Si Si Fe Si Se Se Se Se Se Se Se F Se Se Se Se Se Fe Si Fe Si Si Fe Si Se Se Se Se Se Se Se F Se Se, Pm, ×1, 24.14, +17.0, left the framework
Se Se Se Fe Si Fe Si Si Fe Si Se Se Se Se Se Se Se Se Se F Se Se Se Fe Si Fe Si Si Fe Si Se Se Se Se Se Se Se F Se Se, Cm, ×2, 23.43, +20.3, left the framework
Se Se Se Fe Fe Fe Si Si Fe Si Se Se Se Se Se Se Se Se Se F Se Se Se Fe Si Si Si Si Si Fe Se Se Se Se Se Se Se Se Se F, ×4, 23.33, +48.4
Se Se Se Fe Si Fe Si Si Fe Si Se Se F Se Se Se Se Se Se F Se Se Se Fe Si Fe Si Si Fe Si Se Se Se Se Se Se Se Se Se Se, Cm, ×2, 24.01, +34.5
Se Se Se Fe Fe Fe Si Si Si Si Se Se Se Se Se Se Se F Se Se Se F Se Fe Si Fe Si Si Fe Si Se Se Se Se Se Se Se Se Se Se, ×4, 24.46, +51.0, left the framework
Se Se Se Fe Si Fe Si Si Fe Fe F Se Se Se Se Se F Se Se Se Se Se Se Fe Si Fe Si Si Si Si Se Se Se Se Se Se Se Se Se Se, ×4, 23.95, +51.1, left the framework
Se Se Se Fe Si Si Si Si Fe Si Se Se Se Se Se Se Se Se Se F Se Se Se Fe Fe Fe Si Si Fe Si Se Se Se Se Se Se Se Se Se F, Cm, ×2, 23.54, +43.8
Se Se Se Fe Si Fe Si Si Si Si Se Se Se Se Se Se Se Se F Se Se Se Se Fe Fe Fe Si Si Fe Si Se Se Se Se Se Se Se Se Se F, ×4, 23.82, +48.5, left the framework
Se Se Se Si Si Fe Si Si Fe Fe Se Se Se Se Se Se Se Se Se F Se Se Se Fe Si Fe Si Si Si Fe Se Se Se Se Se Se Se Se Se F, ×4, 23.26, +39.5
Se Se Se Fe Si Fe Fe Si Si Si Se Se Se Se Se Se Se Se Se F Se Se Se Fe Si Fe Si Si Fe Si Se Se Se Se Se Se Se Se Se F, Cm, ×2, 23.33, +45.5
Se Se Se Fe Si Fe Si Si Fe Si Se F Se Se Se Se Se Se Se Se Se Se F Fe Si Fe Si Si Fe Si Se Se Se Se Se Se Se Se Se Se, ×4, 23.87, +42.3, left the framework
Se Se Se Fe Si Fe Si Si Fe Fe Se Se Se Se Se Se Se Se Se F Se Se Se Si Si Si Si Si Fe Fe F Se Se Se Se Se Se Se Se Se, ×4, 23.69, +49.4, left the framework
Se Se Se Fe Si Fe Si Si Fe Si Se Se Se Se Se Se Se Se Se F Se Se Se Fe Si Fe Si Fe Si Si F Se Se Se Se Se Se Se Se Se, ×4, 24.03, +50.2, left the framework

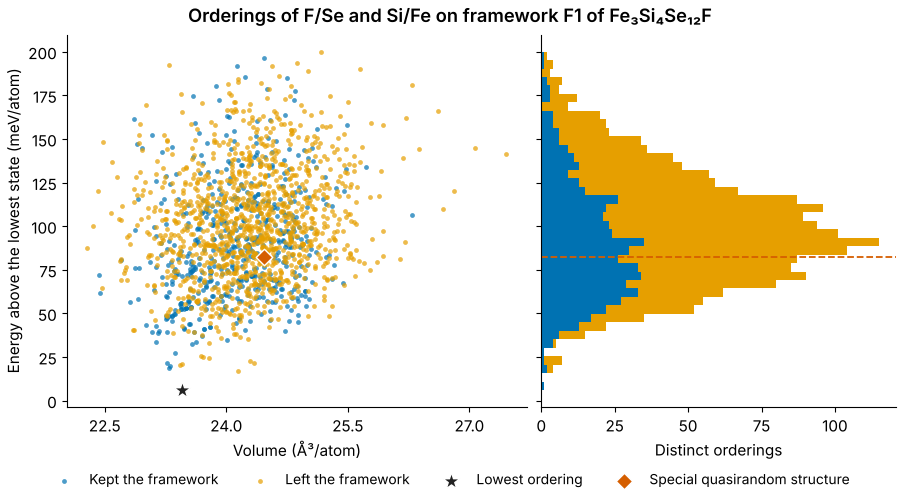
A sample of 1,741 orderings of F/Se and Si/Fe in the 40-atom cell of framework F1, weighted towards low energies, lies from +6.1 to +200.1 meV/atom once relaxed. The special quasirandom structure lies at +82.3. In 1,211 the atoms left the framework.
